# Inelastic neutron scattering: SrCoCu3O4, polymorph S108

The nominal charges in SrCoCu3O4 are Sr +2, Co +3, Cu +1 and O -2.

The phonons here are calculated in the learned interatomic potential that was used for the structure search.

A neutron that creates a phonon loses that phonon's energy, so the scattering at each momentum transfer Q maps the spectrum. For one mode of angular frequency ω and eigenvector e, the strength is |Σ b·exp(−Q·U·Q/2)·(Q·e)/√m|²·(n + 1)·ħ/(2ω). Σ runs over the primitive cell's N atoms, b is the natural element's coherent scattering length in pymatgen's table, U the atom's mean square displacement, m its mass and n the mode's occupation. The dynamical matrix is taken at Q with the atoms' positions in its phases, so e already holds the phase factor through which the atoms interfere. S(Q, E) is the sum of the strengths in an energy bin, averaged over the directions of Q, and divided by N and by the bin's width. Modes under 0.1 THz are left out.

## Polymorph S108

The phonons are the learned potential's, from a supercell of 3024 atoms. In each of 40 shells of Q, 0.25 1/Å thick, 100 vectors were drawn at random. The table gives S(Q, E) in thousandths of fm² per meV and atom, averaged over ranges of Q in 1/Å. Empty rows are skipped. Below the optical modes the scattering comes from few of the vectors, and is the least sure. Warming fills the low modes, but its thermal factor also weakens every one-phonon line, so the warm spectrum can lie under the cold one at high energies.

| Energy (meV) | 20 K, Q 0 to 2 | 20 K, Q 2 to 4 | 20 K, Q 4 to 6 | 20 K, Q 6 to 8 | 20 K, Q 8 to 10 | 300 K, Q 2 to 10 |
| --- | --- | --- | --- | --- | --- | --- |
| 0.0 to 2.3 | 0.2 | 17.2 | 20.7 | 57.7 | 61.4 | 226.9 |
| 2.3 to 4.6 | 1.8 | 36.6 | 99.7 | 181.2 | 251.3 | 482.0 |
| 4.6 to 6.9 | 4.0 | 47.7 | 136.4 | 237.5 | 346.5 | 480.8 |
| 6.9 to 9.2 | 4.5 | 44.1 | 122.0 | 216.3 | 304.4 | 332.5 |
| 9.2 to 11.5 | 5.1 | 42.9 | 112.8 | 215.9 | 290.3 | 258.9 |
| 11.5 to 13.8 | 7.1 | 51.1 | 133.3 | 240.2 | 354.3 | 256.7 |
| 13.8 to 16.1 | 5.5 | 42.0 | 109.3 | 202.3 | 287.9 | 188.5 |
| 16.1 to 18.4 | 2.5 | 23.3 | 59.9 | 107.2 | 159.0 | 94.7 |
| 18.4 to 20.7 | 2.2 | 18.2 | 45.4 | 86.9 | 117.1 | 65.0 |
| 20.7 to 23.0 | 1.6 | 14.0 | 35.2 | 68.9 | 91.6 | 47.5 |
| 23.0 to 25.4 | 0.9 | 7.3 | 18.7 | 36.1 | 47.8 | 24.1 |
| 25.4 to 27.7 | 1.5 | 10.7 | 28.7 | 55.0 | 75.3 | 35.3 |
| 27.7 to 30.0 | 1.0 | 7.2 | 18.7 | 34.1 | 45.8 | 19.9 |
| 30.0 to 32.3 | 1.1 | 7.4 | 20.1 | 35.4 | 46.7 | 19.0 |
| 32.3 to 34.6 | 0.9 | 6.6 | 16.8 | 31.5 | 43.1 | 18.5 |
| 34.6 to 36.9 | 0.6 | 3.6 | 8.9 | 16.8 | 22.9 | 8.8 |
| 36.9 to 39.2 | 0.3 | 2.1 | 4.8 | 9.3 | 13.9 | 5.5 |
| 39.2 to 41.5 | 0.8 | 4.7 | 12.3 | 22.0 | 32.4 | 13.1 |
| 41.5 to 43.8 | 0.3 | 1.8 | 4.5 | 7.9 | 10.9 | 4.1 |
| 43.8 to 46.1 | 0.7 | 4.9 | 12.4 | 21.9 | 33.8 | 11.8 |
| 46.1 to 48.4 | 0.8 | 5.3 | 12.9 | 23.9 | 35.8 | 12.5 |
| 48.4 to 50.7 | 0.5 | 3.0 | 7.6 | 14.2 | 20.3 | 6.8 |
| 50.7 to 53.0 | 0.8 | 6.0 | 14.6 | 27.1 | 38.3 | 13.5 |
| 53.0 to 55.3 | 1.3 | 8.1 | 22.0 | 37.1 | 56.2 | 19.6 |
| 55.3 to 57.6 | 0.6 | 3.9 | 9.4 | 17.5 | 24.7 | 8.7 |
| 57.6 to 59.9 | 0.5 | 2.7 | 7.2 | 12.3 | 18.6 | 6.3 |
| 59.9 to 62.2 | 0.7 | 5.0 | 12.0 | 20.8 | 33.7 | 11.3 |
| 62.2 to 64.5 | 0.9 | 5.4 | 13.8 | 24.1 | 37.5 | 12.3 |
| 64.5 to 66.8 | 1.1 | 6.3 | 15.7 | 26.4 | 42.2 | 13.6 |
| 66.8 to 69.1 | 0.6 | 3.8 | 9.7 | 15.9 | 24.9 | 8.1 |
| 69.1 to 71.4 | 0.6 | 3.4 | 9.3 | 14.4 | 25.4 | 7.7 |
| 71.4 to 73.7 | 0.3 | 2.0 | 4.9 | 8.2 | 13.7 | 4.5 |
| 73.7 to 76.1 | 0.4 | 2.7 | 7.4 | 12.9 | 20.1 | 6.9 |
| 76.1 to 78.4 | 0.8 | 5.4 | 13.2 | 23.2 | 36.6 | 12.2 |
| 78.4 to 80.7 | 0.6 | 3.9 | 10.1 | 18.1 | 26.5 | 8.9 |
| 80.7 to 83.0 | 0.7 | 3.7 | 9.2 | 15.8 | 24.6 | 8.2 |
| 83.0 to 85.3 | 1.2 | 6.2 | 16.0 | 26.2 | 41.9 | 13.5 |
| 85.3 to 87.6 | 0.7 | 3.5 | 8.6 | 15.4 | 25.0 | 7.5 |
| 87.6 to 89.9 | 0.4 | 1.7 | 3.8 | 7.4 | 10.8 | 3.4 |

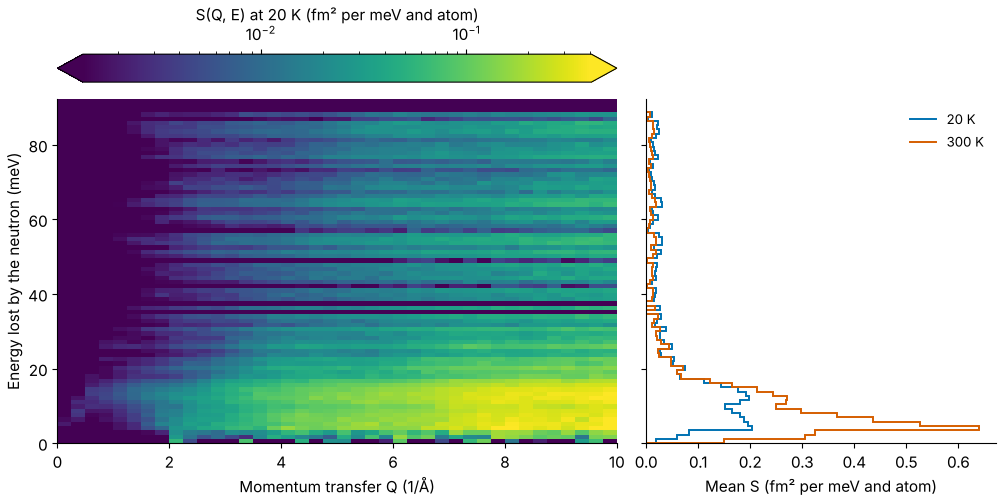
The coherent one-phonon scattering by a powder of S108 at 20 K (left, on a logarithmic scale), and its mean over Q from 2 to 10 1/Å at two temperatures (right). The speckle comes from sampling 100 vectors in each shell of Q.

These are the peaks of the mean spectrum at 20 K. A peak is a bin, 1.15 meV wide, that stands over three combined standard errors above the dip between it and any higher one. The search starts after the first bin that lies wholly above 0.1 THz, and at most the ten highest are listed.

| Energy (meV) | THz | S (fm² per meV and atom) | Standard error of S over ten batches of directions |
| --- | --- | --- | --- |
| 4.0 | 0.98 | 0.2028 | ±0.0062 |
| 12.1 | 2.93 | 0.1969 | ±0.0020 |
| 20.2 | 4.88 | 0.0747 | ±0.0009 |
| 25.9 | 6.27 | 0.0505 | ±0.0007 |
| 30.5 | 7.38 | 0.0387 | ±0.0008 |
| 34.0 | 8.22 | 0.0292 | ±0.0005 |
| 36.3 | 8.78 | 0.0261 | ±0.0005 |
| 51.3 | 12.40 | 0.0286 | ±0.0003 |
| 53.6 | 12.96 | 0.0311 | ±0.0004 |
| 64.0 | 15.46 | 0.0295 | ±0.0006 |

## Limits

As a test, six supercells were drawn from the harmonic phonons' own distribution of displacements, with zero-point motion. This is the rms force that the harmonic constants miss in them, as a share of the whole, at the first of 100, 300 and 600 K where it passes 40%. The test's supercell is smaller than the phonons', and has harmonic constants of its own. A large share need not shift an element's mean frequency much.

| T (K) | All atoms of S108 | O | Co | Cu | Sr |
| --- | --- | --- | --- | --- | --- |
| 600 | 38% | 38% | 38% | 36% | 41% |

The bars cover the sampling alone. Incoherent scattering, absorption, scattering by several phonons and the modes' widths are left out, as is which Q and E an instrument can reach. For Sr in S108 41% of the rms force isn't harmonic at 600 K, so that element's motion is rough from there. No separate long-range electric term is added to the phonons, so the splitting of longitudinal from transverse optical modes is missing at Γ and rough near it. The potential has no spins, and magnetic scattering is left out.
